# Polymorphs under pressure: Hg3Bi5Cl28, polymorph S370

DFT here is VASP in r²SCAN+rVV10.

The nominal charges in Hg3Bi5Cl28 are Hg +1, Bi +5 and Cl -1.

## The polymorphs of Hg3Bi5Cl28 under pressure

Pressure favours the denser polymorph, since its free energy rises at a rate equal to its volume. All are counted from S370, which has the lowest free energy at 300 K among those calculated in DFT, though it need not have the lowest static energy. To first order, one that lies ΔF above it and differs in volume by ΔV overtakes it at P = −ΔF/ΔV, where one GPa times one Å³ is 6.2415 meV. The static energy ΔE gives a second estimate, without vibrations or the orderings' entropy.

No new runs are needed for this. A static energy is that of the polymorph's lowest state, as it was relaxed for the ranking in r²SCAN+rVV10 without a U and with spins started parallel in those that keep moments, with no spin–orbit coupling, and a volume is the mean over its states by their shares at 300 K. The free energies are those of the polymorphs' ranking, which adds the learned potential's harmonic vibrations and the orderings' entropy to DFT's energies. A relaxation settles a volume only roughly, so a ΔV within a chosen 0.5%, here 0.14 Å³/atom, is taken to leave the crossing unresolved.

| polymorph | volume (Å³/atom) | ΔV (Å³/atom) | ΔF at 300 K (meV/atom) | static ΔE (meV/atom) | crossing at 300 K (GPa) | static crossing (GPa) |
| --- | --- | --- | --- | --- | --- | --- |
| S370 | 27.932 | 0.000 | 0.00 | 0.00 | — | — |
| F1 | 27.680 | -0.252 | +0.93 | +0.59 | 0.59 | 0.38 |
| F2 | 27.334 | -0.598 | +1.60 | +0.08 | 0.43 | 0.02 |
| S81 | 27.634 | -0.298 | +3.29 | +2.11 | 1.77 | 1.13 |
| S94 | 27.517 | -0.415 | +3.57 | +2.75 | 1.38 | 1.06 |
| S34 | 27.326 | -0.606 | +4.06 | +2.07 | 1.07 | 0.55 |
| S72 | 28.120 | +0.188 | +4.70 | +4.65 | none | none |
| F3 | 27.278 | -0.654 | +4.75 | +2.10 | 1.16 | 0.51 |
| S31 | 27.718 | -0.214 | +4.81 | +2.24 | above 2.6 | 1.68 |
| S60 | 27.736 | -0.196 | +4.82 | +4.01 | above 2.6 | above 2.6 |
| S61 | 28.076 | +0.144 | +6.02 | +4.82 | none | none |
| S486 | 28.169 | +0.237 | +6.64 | +8.08 | none | none |
| S707 | 27.966 | +0.034 | +6.96 | +9.05 | unresolved | unresolved |
| S862 | 28.702 | +0.770 | +7.37 | +10.01 | none | none |
| S489 | 28.294 | +0.362 | +8.92 | +10.48 | none | none |
| S452 | 27.933 | +0.001 | +10.61 | +8.60 | unresolved | unresolved |

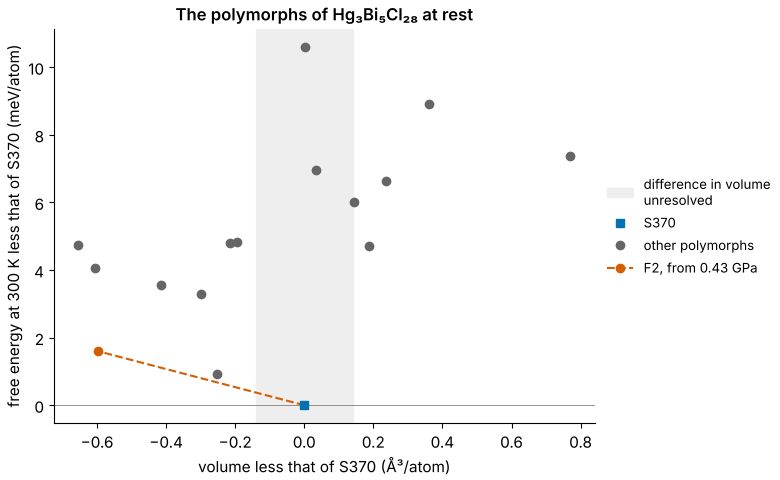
Each polymorph's free energy at 300 K against its static volume, both counted from those of S370. Pressure favours the points to the left. A dashed line leads to each polymorph that takes over, and its steepness is proportional to the pressure at which it does.

First order neglects that two polymorphs may compress differently, so it holds only at a pressure that is small beside the bulk modulus. That of S370 is 12.9 GPa, and the order is followed to a fifth of it, 2.6 GPa. At 300 K, F2 takes over from S370 at 1.60/(0.598 × 6.2415) = 0.43 GPa. Moving their difference in volume by 0.14 either way makes that 0.35 to 0.56 GPa, and each meV per atom of error in their free energies moves it by 0.27 GPa. Allowing for a volume that is up to 0.14 Å³/atom smaller than calculated, F1 might overtake S370 below 0.43 GPa. Allowing for a volume that is up to 0.14 Å³/atom smaller than calculated, F3 might overtake F2 below 2.6 GPa.

### How far to trust it

The thermal terms are the learned potential's and harmonic, which is poor for a polymorph with soft modes, and nothing here measures their error. The volumes are static ones at rest, so thermal expansion is left out. Only polymorphs that were calculated in DFT are compared, so a denser one that is high at rest would be missed, and so would decomposition into other compounds. The first-order comparison has no U, whose effect on that order wasn't calculated.
